# Core-level photoemission: RbYbAu3, polymorph S27

The nominal charges in RbYbAu3 are Rb +1, Yb +2 and Au -1.

A core electron's binding energy is the cost of taking it out, and has two parts. The first is the depth of its level in the ground state, which follows the electrostatic potential at the atom. The second is the energy that the other electrons gain as they screen the hole. The second's change between crystals can outweigh the first's, so both are calculated. What the hole adds to the depth is E(hole) − E(ground) + the level in that supercell + the images' correction, or in a metal less the Fermi level in place of that correction. Softer PAW files move the zero of all levels, so a supercell's level differs from that in the crystal's own cell.

The depths come from the crystal's own cell, in r²SCAN at a cutoff of 500 eV, on the unrelaxed structure that r²SCAN+rVV10 calculated. They are repeated in LAK, a meta-GGA of another design, for an error bar. A level includes exchange and correlation, and feels the potential over its own shell, so its shifts differ from shell to shell, and from those of the electrostatic potential at the core. The holes are made one at a time in supercells, in the same functional at 450 eV with the atoms held, and with softer PAW files for the atoms that only screen. They are made on sites that are picked to differ in depth and in neighbours, and each other site takes the screening of the one that is most like it in both.

Every energy with a hole holds a constant of that atom's PAW file, so the sums below aren't binding energies, and only their differences between crystals or sites have meaning. Each crystal's energies are counted from its own valence top, or from its Fermi level if it has no gap. A spectrometer counts from the Fermi level, whose place in a gap depends on the sample, so a measurement would shift all of one insulator's lines together, and their spacings are the safer test. Spin–orbit partners, multiplets and satellites aren't calculated.

Polymorph S27 has the space group P1 and 40 atoms in its cell. Taken as metals: RbYbAu3, YbAu2, RbAu. In these runs Yb's 4f shell is frozen in the core, without spin or empty levels, as Yb²⁺ in S27 and Yb²⁺ in YbAu2.

For reference, YbAu2 and RbAu are relaxed in r²SCAN+rVV10 and put through the same calculation. They made up the lowest mixture of competing phases at 0 K in the learned potential of the structure search. DFT may favour another mixture, so a sample that split could hold other phases, with other spectra.

## RbYbAu3, polymorph S27

Within 0.02 Å its space group is P1, and its cell of 40 atoms has these vectors in Å, which fix x, y and z: a₁ = (4.6978, 0.0000, 0.0000); a₂ = (-2.3476, 4.0699, 0.0000); a₃ = (-0.2147, -0.9350, 61.8838). Each atom's number in VASP's tables for this cell (a supercell has its own), its site and its fractional coordinates are:

```
  1 Rb1   0.12858 0.22642 0.87275
  2 Rb2   0.63431 0.68960 0.80345
  3 Rb3   0.29302 0.97732 0.49005
  4 Rb4   0.31995 0.02189 0.66802
  5 Rb5   0.97454 0.35134 0.73691
  6 Rb6   0.22043 0.34568 0.41661
  7 Rb7   0.16085 0.26751 0.05327
  8 Rb8   0.19120 0.30496 0.23619
  9 Yb1   0.14892 0.25370 0.98921
 10 Yb2   0.13896 0.24138 0.93466
 11 Yb3   0.30986 0.00715 0.60618
 12 Yb4   0.30161 0.99332 0.55185
 13 Yb5   0.21126 0.32998 0.35479
 14 Yb6   0.20237 0.31743 0.30024
 15 Yb7   0.18146 0.29312 0.17212
 16 Yb8   0.17257 0.28147 0.11737
 17 Au1   0.47718 0.91426 0.96168
 18 Au2   0.81056 0.58082 0.96167
 19 Au3   0.81950 0.59227 0.01228
 20 Au4   0.48614 0.92571 0.01227
 21 Au5   0.80170 0.56908 0.91108
 22 Au6   0.46834 0.90251 0.91108
 23 Au7   0.63884 0.66698 0.57900
 24 Au8   0.97220 0.33354 0.57900
 25 Au9   0.98038 0.34595 0.62969
 26 Au10  0.64701 0.67938 0.62967
 27 Au11  0.96469 0.32094 0.52831
 28 Au12  0.63136 0.65439 0.52832
 29 Au13  0.54019 0.99034 0.32779
 30 Au14  0.87356 0.65691 0.32779
 31 Au15  0.88175 0.66890 0.37839
 32 Au16  0.54842 0.00235 0.37840
 33 Au17  0.86526 0.64555 0.27716
 34 Au18  0.53192 0.97902 0.27716
 35 Au19  0.51044 0.95426 0.14473
 36 Au20  0.84379 0.62079 0.14472
 37 Au21  0.85168 0.63129 0.19522
 38 Au22  0.51832 0.96472 0.19524
 39 Au23  0.83537 0.60953 0.09425
 40 Au24  0.50200 0.94295 0.09423
```

| Site | Atoms in the cell | Neighbours (within 1.2 times either atom's nearest, as they are or scaled by covalent radii, with no atom but hydrogen between; a cation among anions lists only those) |
| --- | --- | --- |
| Rb1 | 1 | 6 Au at 3.60 Å |
| Rb2 | 1 | 11 Rb at 4.70–4.95 Å |
| Rb3 | 1 | 6 Au at 3.59–3.61 Å |
| Rb4 | 1 | 6 Au at 3.60 Å |
| Rb5 | 1 | 12 Rb at 4.70–5.10 Å |
| Rb6 | 1 | 6 Au at 3.59–3.60 Å |
| Rb7 | 1 | 12 Au at 3.71–3.72 Å |
| Rb8 | 1 | 12 Au at 3.70–3.72 Å |
| Yb1 | 1 | 12 Au at 3.06–3.21 Å |
| Yb2 | 1 | 12 Au at 3.08–3.19 Å |
| Yb3 | 1 | 12 Au at 3.08–3.19 Å |
| Yb4 | 1 | 12 Au at 3.08–3.19 Å |
| Yb5 | 1 | 12 Au at 3.08–3.19 Å |
| Yb6 | 1 | 12 Au at 3.06–3.21 Å |
| Yb7 | 1 | 12 Au at 3.06–3.20 Å |
| Yb8 | 1 | 12 Au at 3.07–3.20 Å |
| Au1 | 1 | 3 Au at 2.71 Å; 2 Au at 3.13 Å; 6 Yb at 3.18–3.21 Å |
| Au2 | 1 | 3 Au at 2.71 Å; 2 Au at 3.13 Å; 6 Yb at 3.18–3.21 Å |
| Au3 | 1 | 3 Au at 2.71 Å; 3 Yb at 3.06 Å; 1 Au at 3.13 Å; 3 Rb at 3.71–3.72 Å |
| Au4 | 1 | 3 Au at 2.71 Å; 3 Yb at 3.06 Å; 1 Au at 3.13 Å; 3 Rb at 3.71–3.72 Å |
| Au5 | 1 | 3 Au at 2.71 Å; 3 Yb at 3.08 Å; 1 Au at 3.13 Å; 3 Rb at 3.60 Å |
| Au6 | 1 | 3 Au at 2.71 Å; 3 Yb at 3.08 Å; 1 Au at 3.13 Å; 3 Rb at 3.60 Å |
| Au7 | 1 | 3 Au at 2.71 Å; 2 Au at 3.14 Å; 6 Yb at 3.19–3.19 Å |
| Au8 | 1 | 3 Au at 2.71 Å; 2 Au at 3.14 Å; 6 Yb at 3.19–3.19 Å |
| Au9 | 1 | 3 Au at 2.71 Å; 3 Yb at 3.08 Å; 1 Au at 3.14 Å; 3 Rb at 3.60 Å |
| Au10 | 1 | 3 Au at 2.71 Å; 3 Yb at 3.08 Å; 1 Au at 3.14 Å; 3 Rb at 3.60 Å |
| Au11 | 1 | 3 Au at 2.71 Å; 3 Yb at 3.08 Å; 1 Au at 3.14 Å; 3 Rb at 3.60–3.61 Å |
| Au12 | 1 | 3 Au at 2.71 Å; 3 Yb at 3.08 Å; 1 Au at 3.14 Å; 3 Rb at 3.59–3.61 Å |
| Au13 | 1 | 3 Au at 2.71 Å; 2 Au at 3.13 Å; 6 Yb at 3.19–3.20 Å |
| Au14 | 1 | 3 Au at 2.71 Å; 2 Au at 3.13 Å; 6 Yb at 3.18–3.21 Å |
| Au15 | 1 | 3 Au at 2.71 Å; 3 Yb at 3.08 Å; 1 Au at 3.13 Å; 3 Rb at 3.59–3.60 Å |
| Au16 | 1 | 3 Au at 2.71 Å; 3 Yb at 3.08 Å; 1 Au at 3.13 Å; 3 Rb at 3.60–3.60 Å |
| Au17 | 1 | 3 Au at 2.71 Å; 3 Yb at 3.07 Å; 1 Au at 3.13 Å; 3 Rb at 3.70–3.72 Å |
| Au18 | 1 | 3 Au at 2.71 Å; 3 Yb at 3.06 Å; 1 Au at 3.13 Å; 3 Rb at 3.71–3.72 Å |
| Au19 | 1 | 3 Au at 2.71 Å; 2 Au at 3.13 Å; 6 Yb at 3.20–3.20 Å |
| Au20 | 1 | 3 Au at 2.71 Å; 2 Au at 3.12 Å; 6 Yb at 3.20–3.20 Å |
| Au21 | 1 | 3 Au at 2.71 Å; 3 Yb at 3.06 Å; 1 Au at 3.13 Å; 3 Rb at 3.71–3.72 Å |
| Au22 | 1 | 3 Au at 2.71 Å; 3 Yb at 3.07 Å; 1 Au at 3.13 Å; 3 Rb at 3.71–3.72 Å |
| Au23 | 1 | 3 Au at 2.71 Å; 3 Yb at 3.07 Å; 1 Au at 3.12 Å; 3 Rb at 3.71–3.72 Å |
| Au24 | 1 | 3 Au at 2.71 Å; 3 Yb at 3.07 Å; 1 Au at 3.13 Å; 3 Rb at 3.71–3.72 Å |

The ground state in r²SCAN, on a 8×8×1 mesh, where the Fermi level is at 3.7985 eV. Its core levels, by atom, are:

```
       N       E                     dE             d eps       ncg     rms          rms(c)
DAV:  11    -0.162300698944E+04    0.57883E-05   -0.49100E-06 15405   0.105E-02
   1 F= -.16230070E+04 E0= -.16229646E+04  d E =-.847788E-01

the core state eigenenergies are
   1-  1s -15107.3130  2s  -2029.3854  2p  -1803.0740  3s   -303.2609  3p   -229.3961
       3d   -106.8169
   2-  1s -15108.1399  2s  -2030.2218  2p  -1803.9098  3s   -304.1032  3p   -230.2387
       3d   -107.6603
   3-  1s -15107.2707  2s  -2029.3435  2p  -1803.0321  3s   -303.2196  3p   -229.3548
       3d   -106.7756
   4-  1s -15107.2920  2s  -2029.3644  2p  -1803.0530  3s   -303.2401  3p   -229.3753
       3d   -106.7961
   5-  1s -15108.1215  2s  -2030.2040  2p  -1803.8918  3s   -304.0862  3p   -230.2218
       3d   -107.6434
   6-  1s -15107.2736  2s  -2029.3464  2p  -1803.0350  3s   -303.2225  3p   -229.3577
       3d   -106.7785
   7-  1s -15106.3132  2s  -2028.3861  2p  -1802.0746  3s   -302.2626  3p   -228.3977
       3d   -105.8186
   8-  1s -15106.3074  2s  -2028.3806  2p  -1802.0691  3s   -302.2574  3p   -228.3925
       3d   -105.8134
   9-  1s -61392.6238  2s -10431.5463  2p  -9200.5665  3s  -2361.1794  3p  -1988.7947
       3d  -1536.5875  4s   -467.3555  4p   -344.3046  4d   -181.8340  4f     -2.7146
       5s    -50.3123
  10-  1s -61392.6488  2s -10431.5716  2p  -9200.5917  3s  -2361.2052  3p  -1988.8205
       3d  -1536.6132  4s   -467.3822  4p   -344.3314  4d   -181.8609  4f     -2.7427
       5s    -50.3413
  11-  1s -61392.6500  2s -10431.5724  2p  -9200.5926  3s  -2361.2057  3p  -1988.8210
       3d  -1536.6137  4s   -467.3821  4p   -344.3312  4d   -181.8607  4f     -2.7419
       5s    -50.3398
  12-  1s -61392.6442  2s -10431.5667  2p  -9200.5868  3s  -2361.1999  3p  -1988.8152
       3d  -1536.6080  4s   -467.3763  4p   -344.3255  4d   -181.8549  4f     -2.7361
       5s    -50.3340
  13-  1s -61392.6395  2s -10431.5622  2p  -9200.5824  3s  -2361.1958  3p  -1988.8111
       3d  -1536.6038  4s   -467.3727  4p   -344.3219  4d   -181.8514  4f     -2.7330
       5s    -50.3315
  14-  1s -61392.6163  2s -10431.5387  2p  -9200.5588  3s  -2361.1716  3p  -1988.7869
       3d  -1536.5797  4s   -467.3474  4p   -344.2965  4d   -181.8259  4f     -2.7063
       5s    -50.3037
  15-  1s -61392.6023  2s -10431.5253  2p  -9200.5454  3s  -2361.1587  3p  -1988.7740
       3d  -1536.5668  4s   -467.3354  4p   -344.2846  4d   -181.8141  4f     -2.6953
       5s    -50.2937
  16-  1s -61392.6028  2s -10431.5257  2p  -9200.5459  3s  -2361.1593  3p  -1988.7745
       3d  -1536.5673  4s   -467.3360  4p   -344.2852  4d   -181.8147  4f     -2.6960
       5s    -50.2944
  17-  1s -80956.9258  2s -14323.0011  2p -12389.8179  3s  -3396.8845  3p  -2834.5862
       3d  -2235.8391  4s   -745.3099  4p   -559.8792  4d   -336.9880  4f    -89.2271
  18-  1s -80956.9258  2s -14323.0011  2p -12389.8178  3s  -3396.8844  3p  -2834.5862
       3d  -2235.8390  4s   -745.3099  4p   -559.8792  4d   -336.9879  4f    -89.2270
  19-  1s -80956.6713  2s -14322.7376  2p -12389.5546  3s  -3396.6211  3p  -2834.3229
       3d  -2235.5751  4s   -745.0480  4p   -559.6172  4d   -336.7257  4f    -88.9650
  20-  1s -80956.6716  2s -14322.7380  2p -12389.5550  3s  -3396.6214  3p  -2834.3233
       3d  -2235.5754  4s   -745.0483  4p   -559.6176  4d   -336.7260  4f    -88.9654
  21-  1s -80956.7909  2s -14322.8598  2p -12389.6768  3s  -3396.7434  3p  -2834.4452
       3d  -2235.6975  4s   -745.1702  4p   -559.7395  4d   -336.8480  4f    -89.0874
  22-  1s -80956.7906  2s -14322.8596  2p -12389.6765  3s  -3396.7431  3p  -2834.4449
       3d  -2235.6973  4s   -745.1699  4p   -559.7392  4d   -336.8478  4f    -89.0871
  23-  1s -80956.9339  2s -14323.0099  2p -12389.8267  3s  -3396.8930  3p  -2834.5948
       3d  -2235.8477  4s   -745.3181  4p   -559.8874  4d   -336.9961  4f    -89.2352
  24-  1s -80956.9340  2s -14323.0099  2p -12389.8267  3s  -3396.8930  3p  -2834.5948
       3d  -2235.8477  4s   -745.3181  4p   -559.8874  4d   -336.9961  4f    -89.2352
  25-  1s -80956.7748  2s -14322.8442  2p -12389.6611  3s  -3396.7277  3p  -2834.4295
       3d  -2235.6818  4s   -745.1543  4p   -559.7236  4d   -336.8322  4f    -89.0715
  26-  1s -80956.7738  2s -14322.8432  2p -12389.6601  3s  -3396.7267  3p  -2834.4285
       3d  -2235.6808  4s   -745.1534  4p   -559.7227  4d   -336.8313  4f    -89.0705
  27-  1s -80956.7553  2s -14322.8247  2p -12389.6416  3s  -3396.7085  3p  -2834.4103
       3d  -2235.6626  4s   -745.1356  4p   -559.7050  4d   -336.8136  4f    -89.0530
  28-  1s -80956.7553  2s -14322.8247  2p -12389.6416  3s  -3396.7084  3p  -2834.4103
       3d  -2235.6626  4s   -745.1356  4p   -559.7049  4d   -336.8136  4f    -89.0530
  29-  1s -80956.9165  2s -14322.9918  2p -12389.8085  3s  -3396.8749  3p  -2834.5767
       3d  -2235.8296  4s   -745.3002  4p   -559.8695  4d   -336.9782  4f    -89.2173
  30-  1s -80956.9166  2s -14322.9918  2p -12389.8086  3s  -3396.8750  3p  -2834.5768
       3d  -2235.8297  4s   -745.3003  4p   -559.8696  4d   -336.9783  4f    -89.2174
  31-  1s -80956.7746  2s -14322.8435  2p -12389.6604  3s  -3396.7270  3p  -2834.4288
       3d  -2235.6812  4s   -745.1538  4p   -559.7231  4d   -336.8317  4f    -89.0710
  32-  1s -80956.7746  2s -14322.8434  2p -12389.6604  3s  -3396.7270  3p  -2834.4288
       3d  -2235.6811  4s   -745.1538  4p   -559.7231  4d   -336.8316  4f    -89.0709
  33-  1s -80956.6627  2s -14322.7291  2p -12389.5461  3s  -3396.6126  3p  -2834.3144
       3d  -2235.5666  4s   -745.0395  4p   -559.6087  4d   -336.7172  4f    -88.9565
  34-  1s -80956.6627  2s -14322.7291  2p -12389.5461  3s  -3396.6125  3p  -2834.3144
       3d  -2235.5665  4s   -745.0395  4p   -559.6087  4d   -336.7172  4f    -88.9565
  35-  1s -80956.9149  2s -14322.9893  2p -12389.8061  3s  -3396.8725  3p  -2834.5743
       3d  -2235.8271  4s   -745.2977  4p   -559.8670  4d   -336.9757  4f    -89.2147
  36-  1s -80956.9154  2s -14322.9898  2p -12389.8066  3s  -3396.8730  3p  -2834.5748
       3d  -2235.8276  4s   -745.2982  4p   -559.8675  4d   -336.9761  4f    -89.2152
  37-  1s -80956.6549  2s -14322.7212  2p -12389.5382  3s  -3396.6049  3p  -2834.3068
       3d  -2235.5589  4s   -745.0323  4p   -559.6016  4d   -336.7100  4f    -88.9494
  38-  1s -80956.6545  2s -14322.7208  2p -12389.5377  3s  -3396.6045  3p  -2834.3063
       3d  -2235.5584  4s   -745.0318  4p   -559.6011  4d   -336.7096  4f    -88.9490
  39-  1s -80956.6564  2s -14322.7227  2p -12389.5396  3s  -3396.6065  3p  -2834.3083
       3d  -2235.5604  4s   -745.0340  4p   -559.6033  4d   -336.7118  4f    -88.9512
  40-  1s -80956.6558  2s -14322.7220  2p -12389.5390  3s  -3396.6059  3p  -2834.3077
       3d  -2235.5598  4s   -745.0333  4p   -559.6026  4d   -336.7111  4f    -88.9505
```

The ground state in LAK, on a 8×8×1 mesh, where the Fermi level is at 4.0305 eV. Its core levels, by atom, are:

```
       N       E                     dE             d eps       ncg     rms          rms(c)
DAV:  10     0.192384934011E+04    0.65930E-05   -0.46369E-05 17370   0.306E-02
   1 F= 0.19238493E+04 E0= 0.19238871E+04  d E =-.754217E-01

the core state eigenenergies are
   1-  1s -15123.0623  2s  -2037.5194  2p  -1812.0918  3s   -306.9923  3p   -232.8887
       3d   -109.7505
   2-  1s -15123.7052  2s  -2038.1693  2p  -1812.7415  3s   -307.6459  3p   -233.5428
       3d   -110.4055
   3-  1s -15123.0109  2s  -2037.4683  2p  -1812.0408  3s   -306.9416  3p   -232.8380
       3d   -109.6998
   4-  1s -15123.0466  2s  -2037.5036  2p  -1812.0761  3s   -306.9764  3p   -232.8728
       3d   -109.7346
   5-  1s -15123.6968  2s  -2038.1610  2p  -1812.7332  3s   -307.6378  3p   -233.5347
       3d   -110.3974
   6-  1s -15123.0115  2s  -2037.4694  2p  -1812.0418  3s   -306.9434  3p   -232.8398
       3d   -109.7017
   7-  1s -15122.2660  2s  -2036.7220  2p  -1811.2945  3s   -306.1933  3p   -232.0895
       3d   -108.9512
   8-  1s -15122.2670  2s  -2036.7230  2p  -1811.2956  3s   -306.1944  3p   -232.0907
       3d   -108.9524
   9-  1s -61424.1766  2s -10450.5129  2p  -9221.2254  3s  -2369.3019  3p  -1997.3424
       3d  -1546.3877  4s   -471.2893  4p   -348.2030  4d   -185.6137  4f     -5.1897
       5s    -51.1066
  10-  1s -61424.1975  2s -10450.5340  2p  -9221.2465  3s  -2369.3236  3p  -1997.3641
       3d  -1546.4093  4s   -471.3119  4p   -348.2257  4d   -185.6366  4f     -5.2138
       5s    -51.1322
  11-  1s -61424.1911  2s -10450.5272  2p  -9221.2398  3s  -2369.3164  3p  -1997.3569
       3d  -1546.4021  4s   -471.3041  4p   -348.2178  4d   -185.6286  4f     -5.2052
       5s    -51.1228
  12-  1s -61424.1959  2s -10450.5320  2p  -9221.2446  3s  -2369.3211  3p  -1997.3616
       3d  -1546.4069  4s   -471.3087  4p   -348.2224  4d   -185.6332  4f     -5.2096
       5s    -51.1269
  13-  1s -61424.2004  2s -10450.5369  2p  -9221.2494  3s  -2369.3264  3p  -1997.3669
       3d  -1546.4121  4s   -471.3146  4p   -348.2284  4d   -185.6393  4f     -5.2163
       5s    -51.1345
  14-  1s -61424.1785  2s -10450.5147  2p  -9221.2272  3s  -2369.3035  3p  -1997.3441
       3d  -1546.3893  4s   -471.2908  4p   -348.2045  4d   -185.6152  4f     -5.1910
       5s    -51.1076
  15-  1s -61424.1785  2s -10450.5152  2p  -9221.2277  3s  -2369.3046  3p  -1997.3451
       3d  -1546.3904  4s   -471.2927  4p   -348.2065  4d   -185.6173  4f     -5.1940
       5s    -51.1119
  16-  1s -61424.1787  2s -10450.5154  2p  -9221.2279  3s  -2369.3048  3p  -1997.3454
       3d  -1546.3906  4s   -471.2929  4p   -348.2067  4d   -185.6175  4f     -5.1942
       5s    -51.1120
  17-  1s -80990.8293  2s -14344.3725  2p -12413.2716  3s  -3406.3632  3p  -2844.6121
       3d  -2247.1884  4s   -749.7368  4p   -564.2488  4d   -341.4018  4f    -92.9964
  18-  1s -80990.8292  2s -14344.3724  2p -12413.2715  3s  -3406.3631  3p  -2844.6120
       3d  -2247.1883  4s   -749.7367  4p   -564.2487  4d   -341.4017  4f    -92.9963
  19-  1s -80990.5837  2s -14344.1179  2p -12413.0173  3s  -3406.1076  3p  -2844.3565
       3d  -2246.9324  4s   -749.4804  4p   -563.9920  4d   -341.1444  4f    -92.7387
  20-  1s -80990.5839  2s -14344.1181  2p -12413.0176  3s  -3406.1079  3p  -2844.3567
       3d  -2246.9327  4s   -749.4807  4p   -563.9923  4d   -341.1447  4f    -92.7390
  21-  1s -80990.6902  2s -14344.2266  2p -12413.1260  3s  -3406.2164  3p  -2844.4653
       3d  -2247.0413  4s   -749.5891  4p   -564.1008  4d   -341.2534  4f    -92.8477
  22-  1s -80990.6900  2s -14344.2265  2p -12413.1259  3s  -3406.2163  3p  -2844.4651
       3d  -2247.0412  4s   -749.5890  4p   -564.1007  4d   -341.2532  4f    -92.8475
  23-  1s -80990.8247  2s -14344.3689  2p -12413.2680  3s  -3406.3594  3p  -2844.6082
       3d  -2247.1846  4s   -749.7328  4p   -564.2448  4d   -341.3978  4f    -92.9923
  24-  1s -80990.8249  2s -14344.3691  2p -12413.2682  3s  -3406.3596  3p  -2844.6084
       3d  -2247.1848  4s   -749.7329  4p   -564.2449  4d   -341.3980  4f    -92.9925
  25-  1s -80990.6728  2s -14344.2096  2p -12413.1090  3s  -3406.1991  3p  -2844.4479
       3d  -2247.0241  4s   -749.5714  4p   -564.0831  4d   -341.2356  4f    -92.8298
  26-  1s -80990.6718  2s -14344.2086  2p -12413.1080  3s  -3406.1981  3p  -2844.4469
       3d  -2247.0230  4s   -749.5704  4p   -564.0821  4d   -341.2347  4f    -92.8289
  27-  1s -80990.6682  2s -14344.2049  2p -12413.1043  3s  -3406.1945  3p  -2844.4433
       3d  -2247.0194  4s   -749.5669  4p   -564.0786  4d   -341.2312  4f    -92.8254
  28-  1s -80990.6680  2s -14344.2047  2p -12413.1042  3s  -3406.1943  3p  -2844.4432
       3d  -2247.0193  4s   -749.5668  4p   -564.0785  4d   -341.2311  4f    -92.8253
  29-  1s -80990.8262  2s -14344.3695  2p -12413.2686  3s  -3406.3603  3p  -2844.6092
       3d  -2247.1855  4s   -749.7341  4p   -564.2461  4d   -341.3991  4f    -92.9937
  30-  1s -80990.8261  2s -14344.3694  2p -12413.2685  3s  -3406.3603  3p  -2844.6091
       3d  -2247.1854  4s   -749.7341  4p   -564.2461  4d   -341.3991  4f    -92.9937
  31-  1s -80990.6857  2s -14344.2220  2p -12413.1214  3s  -3406.2119  3p  -2844.4607
       3d  -2247.0368  4s   -749.5847  4p   -564.0965  4d   -341.2490  4f    -92.8433
  32-  1s -80990.6858  2s -14344.2221  2p -12413.1215  3s  -3406.2120  3p  -2844.4608
       3d  -2247.0369  4s   -749.5848  4p   -564.0965  4d   -341.2491  4f    -92.8434
  33-  1s -80990.5832  2s -14344.1174  2p -12413.0169  3s  -3406.1071  3p  -2844.3560
       3d  -2246.9319  4s   -749.4799  4p   -563.9915  4d   -341.1439  4f    -92.7382
  34-  1s -80990.5833  2s -14344.1174  2p -12413.0169  3s  -3406.1072  3p  -2844.3560
       3d  -2246.9320  4s   -749.4799  4p   -563.9915  4d   -341.1439  4f    -92.7382
  35-  1s -80990.8291  2s -14344.3716  2p -12413.2707  3s  -3406.3626  3p  -2844.6115
       3d  -2247.1877  4s   -749.7367  4p   -564.2487  4d   -341.4017  4f    -92.9964
  36-  1s -80990.8295  2s -14344.3720  2p -12413.2711  3s  -3406.3630  3p  -2844.6119
       3d  -2247.1881  4s   -749.7371  4p   -564.2491  4d   -341.4021  4f    -92.9968
  37-  1s -80990.5968  2s -14344.1307  2p -12413.0302  3s  -3406.1207  3p  -2844.3695
       3d  -2246.9454  4s   -749.4937  4p   -564.0053  4d   -341.1577  4f    -92.7521
  38-  1s -80990.5963  2s -14344.1302  2p -12413.0296  3s  -3406.1201  3p  -2844.3690
       3d  -2246.9449  4s   -749.4932  4p   -564.0048  4d   -341.1572  4f    -92.7516
  39-  1s -80990.5975  2s -14344.1314  2p -12413.0308  3s  -3406.1213  3p  -2844.3702
       3d  -2246.9461  4s   -749.4944  4p   -564.0060  4d   -341.1584  4f    -92.7528
  40-  1s -80990.5970  2s -14344.1309  2p -12413.0303  3s  -3406.1208  3p  -2844.3697
       3d  -2246.9456  4s   -749.4938  4p   -564.0054  4d   -341.1578  4f    -92.7522
```

A level's depth is the Fermi level less its own energy:

| Site | Shell | Depth in r²SCAN (eV) | Depth in LAK (eV) |
| --- | --- | --- | --- |
| Rb1 | 3d | 110.615 | 113.781 |
| Rb2 | 3d | 111.459 | 114.436 |
| Rb3 | 3d | 110.574 | 113.730 |
| Rb4 | 3d | 110.595 | 113.765 |
| Rb5 | 3d | 111.442 | 114.428 |
| Rb6 | 3d | 110.577 | 113.732 |
| Rb7 | 3d | 109.617 | 112.982 |
| Rb8 | 3d | 109.612 | 112.983 |
| Yb1 | 3d | 1540.386 | 1550.418 |
| Yb2 | 3d | 1540.412 | 1550.440 |
| Yb3 | 3d | 1540.412 | 1550.433 |
| Yb4 | 3d | 1540.407 | 1550.437 |
| Yb5 | 3d | 1540.402 | 1550.443 |
| Yb6 | 3d | 1540.378 | 1550.420 |
| Yb7 | 3d | 1540.365 | 1550.421 |
| Yb8 | 3d | 1540.366 | 1550.421 |
| Au1 | 4f | 93.026 | 97.027 |
| Au2 | 4f | 93.026 | 97.027 |
| Au3 | 4f | 92.764 | 96.769 |
| Au4 | 4f | 92.764 | 96.770 |
| Au5 | 4f | 92.886 | 96.878 |
| Au6 | 4f | 92.886 | 96.878 |
| Au7 | 4f | 93.034 | 97.023 |
| Au8 | 4f | 93.034 | 97.023 |
| Au9 | 4f | 92.870 | 96.860 |
| Au10 | 4f | 92.869 | 96.859 |
| Au11 | 4f | 92.852 | 96.856 |
| Au12 | 4f | 92.852 | 96.856 |
| Au13 | 4f | 93.016 | 97.024 |
| Au14 | 4f | 93.016 | 97.024 |
| Au15 | 4f | 92.870 | 96.874 |
| Au16 | 4f | 92.869 | 96.874 |
| Au17 | 4f | 92.755 | 96.769 |
| Au18 | 4f | 92.755 | 96.769 |
| Au19 | 4f | 93.013 | 97.027 |
| Au20 | 4f | 93.014 | 97.027 |
| Au21 | 4f | 92.748 | 96.783 |
| Au22 | 4f | 92.748 | 96.782 |
| Au23 | 4f | 92.750 | 96.783 |
| Au24 | 4f | 92.749 | 96.783 |

Its holes are made in a supercell of 120 atoms, in which a hole's images lie at least 8.1 Å away. It has no gap, so the electron stays in the cell, at the Fermi level.

A hole in Rb4's 3d shell, on a 5×5×1 mesh. The settings with the hole are below, and then the last cycles without it and with it.

```
ENCUT = 450
LREAL = Auto
NBANDS = 631
ISMEAR = 0
SIGMA = 0.1
NELECT = 1155.0
METAGGA = R2SCAN
ICORELEVEL = 2
CLNT = 1
CLN = 3
CLL = 2
CLZ = 1

       N       E                     dE             d eps       ncg     rms          rms(c)
DAV:  15    -0.486383799650E+04    0.53387E-03   -0.67262E-04 12390   0.281E-02    0.931E-02
DAV:  16    -0.486383789637E+04    0.10013E-03   -0.26896E-04 11925   0.214E-02
   1 F= -.48638379E+04 E0= -.48637819E+04  d E =-.112017E+00
the core state eigenenergies are
   1-  1s -15108.0761  2s  -2030.1482  2p  -1803.8369  3s   -304.0233  3p   -230.1584
       3d   -107.5791

       N       E                     dE             d eps       ncg     rms          rms(c)
DAV:  23    -0.496430391525E+04    0.56632E-04   -0.23861E-03 18615   0.635E-02    0.139E-01
DAV:  24    -0.496430380645E+04    0.10881E-03   -0.52572E-04 12405   0.512E-02
   1 F= -.49643038E+04 E0= -.49642259E+04  d E =-.155819E+00
```

VASP's list of core levels for the supercell without the hole has it at -107.5791 eV, and that run has its Fermi level at 3.0490 eV. So the hole adds (-4964.226) − (-4863.782) + (-107.579) − (3.049) = -211.072 eV to the level's depth.

The hole in Rb5 gave nothing, since the electrons didn't settle.

A hole in Rb8's 3d shell, on a 5×5×1 mesh. The settings with the hole are below, and then the last cycles without it and with it.

```
ENCUT = 450
LREAL = Auto
NBANDS = 631
ISMEAR = 0
SIGMA = 0.1
NELECT = 1155.0
METAGGA = R2SCAN
ICORELEVEL = 2
CLNT = 1
CLN = 3
CLL = 2
CLZ = 1

       N       E                     dE             d eps       ncg     rms          rms(c)
DAV:  14    -0.486384060900E+04    0.37810E-03   -0.17410E-03 17580   0.564E-02    0.139E-01
DAV:  15    -0.486384061479E+04   -0.57964E-05   -0.42302E-04 12375   0.266E-02
   1 F= -.48638406E+04 E0= -.48637842E+04  d E =-.112844E+00
the core state eigenenergies are
   1-  1s -15107.0300  2s  -2029.1019  2p  -1802.7906  3s   -302.9768  3p   -229.1119
       3d   -106.5326

       N       E                     dE             d eps       ncg     rms          rms(c)
DAV:  25    -0.496507880755E+04    0.76441E-04   -0.13240E-03 17610   0.602E-02    0.839E-02
DAV:  26    -0.496507882153E+04   -0.13981E-04   -0.27192E-04 12000   0.304E-02
   1 F= -.49650788E+04 E0= -.49650133E+04  d E =-.131002E+00
```

VASP's list of core levels for the supercell without the hole has it at -106.5326 eV, and that run has its Fermi level at 3.0496 eV. So the hole adds (-4965.013) − (-4863.784) + (-106.533) − (3.050) = -210.811 eV to the level's depth.

A hole in Yb5's 3d shell, on a 5×5×1 mesh. The settings with the hole are below, and then the last cycles without it and with it.

```
ENCUT = 450
LREAL = Auto
NBANDS = 630
ISMEAR = 0
SIGMA = 0.1
METAGGA = R2SCAN
ICORELEVEL = 2
CLNT = 2
CLN = 3
CLL = 2
CLZ = 1
NELECT = 1153.0

       N       E                     dE             d eps       ncg     rms          rms(c)
DAV:  21    -0.486155517318E+04    0.14611E-03   -0.18196E-04 11535   0.142E-02    0.226E-02
DAV:  22    -0.486155514451E+04    0.28667E-04   -0.45411E-05  9195   0.596E-03
   1 F= -.48615551E+04 E0= -.48614988E+04  d E =-.112728E+00
the core state eigenenergies are
  25-  1s -61393.4181  2s -10432.3412  2p  -9201.3613  3s  -2361.9752  3p  -1989.5905
       3d  -1537.3832  4s   -468.1527  4p   -345.1020  4d   -182.6316  4f     -3.5140
       5s    -51.1133

       N       E                     dE             d eps       ncg     rms          rms(c)
DAV:  25    -0.482611064694E+04    0.12646E-03   -0.49550E-04 12630   0.315E-02    0.983E-02
DAV:  26    -0.482611061645E+04    0.30486E-04   -0.48996E-04 15720   0.307E-02
   1 F= -.48261106E+04 E0= -.48260432E+04  d E =-.134801E+00
```

VASP's list of core levels for the supercell without the hole has it at -1537.3832 eV, and that run has its Fermi level at 3.0070 eV. So the hole adds (-4826.043) − (-4861.499) + (-1537.383) − (3.007) = -1504.935 eV to the level's depth.

A hole in Au7's 4f shell, on a 5×5×1 mesh. The settings with the hole are below, and then the last cycles without it and with it.

```
ENCUT = 450
LREAL = Auto
NBANDS = 634
ISMEAR = 0
SIGMA = 0.1
NELECT = 1161.0
METAGGA = R2SCAN
ICORELEVEL = 2
CLNT = 3
CLN = 4
CLL = 3
CLZ = 1

       N       E                     dE             d eps       ncg     rms          rms(c)
DAV:  14    -0.486090764711E+04    0.10262E-02   -0.22964E-03 19785   0.817E-02    0.839E-02
DAV:  15    -0.486090758610E+04    0.61009E-04   -0.68282E-04 22140   0.357E-02
   1 F= -.48609076E+04 E0= -.48608513E+04  d E =-.112560E+00
the core state eigenenergies are
  49-  1s -80957.8060  2s -14323.8823  2p -12390.6991  3s  -3397.7631  3p  -2835.4649
       3d  -2236.7182  4s   -746.1844  4p   -560.7533  4d   -337.8616  4f    -90.0997

       N       E                     dE             d eps       ncg     rms          rms(c)
DAV:  34    -0.522542968574E+04    0.11341E-03   -0.19477E-03 18975   0.712E-02    0.296E-01
DAV:  35    -0.522542977260E+04   -0.86861E-04   -0.20409E-04 11670   0.264E-02
   1 F= -.52254298E+04 E0= -.52253543E+04  d E =-.150857E+00
```

VASP's list of core levels for the supercell without the hole has it at -90.0997 eV, and that run has its Fermi level at 3.0039 eV. So the hole adds (-5225.354) − (-4860.851) + (-90.100) − (3.004) = -457.607 eV to the level's depth.

The hole in Au16 gave nothing, since the electrons didn't settle. Other Au sites like the one whose hole failed also borrow the screening of an unlike site, which ± leaves out.

A site of Rb has no hole and is too unlike any that has, so Rb's line isn't given.

| Site | Depth (eV) | Hole taken from | What it adds (eV) | Sum (eV) |
| --- | --- | --- | --- | --- |
| Yb1 | 1540.386 | Yb5 | -1504.935 | 35.451 |
| Yb2 | 1540.412 | Yb5 | -1504.935 | 35.477 |
| Yb3 | 1540.412 | Yb5 | -1504.935 | 35.478 |
| Yb4 | 1540.407 | Yb5 | -1504.935 | 35.472 |
| Yb5 | 1540.402 | Yb5 | -1504.935 | 35.468 |
| Yb6 | 1540.378 | Yb5 | -1504.935 | 35.444 |
| Yb7 | 1540.365 | Yb5 | -1504.935 | 35.431 |
| Yb8 | 1540.366 | Yb5 | -1504.935 | 35.431 |
| Au1 | 93.026 | Au7 | -457.607 | -364.581 |
| Au2 | 93.026 | Au7 | -457.607 | -364.581 |
| Au3 | 92.764 | Au7 | -457.607 | -364.843 |
| Au4 | 92.764 | Au7 | -457.607 | -364.843 |
| Au5 | 92.886 | Au7 | -457.607 | -364.721 |
| Au6 | 92.886 | Au7 | -457.607 | -364.721 |
| Au7 | 93.034 | Au7 | -457.607 | -364.573 |
| Au8 | 93.034 | Au7 | -457.607 | -364.573 |
| Au9 | 92.870 | Au7 | -457.607 | -364.737 |
| Au10 | 92.869 | Au7 | -457.607 | -364.738 |
| Au11 | 92.852 | Au7 | -457.607 | -364.755 |
| Au12 | 92.852 | Au7 | -457.607 | -364.755 |
| Au13 | 93.016 | Au7 | -457.607 | -364.591 |
| Au14 | 93.016 | Au7 | -457.607 | -364.591 |
| Au15 | 92.870 | Au7 | -457.607 | -364.737 |
| Au16 | 92.869 | Au7 | -457.607 | -364.737 |
| Au17 | 92.755 | Au7 | -457.607 | -364.852 |
| Au18 | 92.755 | Au7 | -457.607 | -364.852 |
| Au19 | 93.013 | Au7 | -457.607 | -364.593 |
| Au20 | 93.014 | Au7 | -457.607 | -364.593 |
| Au21 | 92.748 | Au7 | -457.607 | -364.859 |
| Au22 | 92.748 | Au7 | -457.607 | -364.859 |
| Au23 | 92.750 | Au7 | -457.607 | -364.857 |
| Au24 | 92.749 | Au7 | -457.607 | -364.858 |

## YbAu2, a competing phase

Within 0.02 Å its space group is I4/mmm, and its cell of 3 atoms has these vectors in Å, which fix x, y and z: a₁ = (-3.6754, 0.0000, 0.0000); a₂ = (0.0000, 3.6754, 0.0000); a₃ = (1.8377, -1.8377, -4.5104). Each atom's number in VASP's tables for this cell (a supercell has its own), its site and its fractional coordinates are:

```
  1 Yb1   0.00000 0.00000 0.00000
  2 Au1   0.33400 0.33400 0.66800
  3 Au1   0.66600 0.66600 0.33200
```

| Site | Atoms in the cell | Neighbours (within 1.2 times either atom's nearest, as they are or scaled by covalent radii, with no atom but hydrogen between; a cation among anions lists only those) |
| --- | --- | --- |
| Yb1 | 1 | 10 Au at 3.00–3.01 Å |
| Au1 | 2 | 5 Au at 2.99–3.01 Å; 5 Yb at 3.00–3.01 Å |

The ground state in r²SCAN, on a 10×10×7 mesh, where the Fermi level is at 5.6645 eV. Its core levels, by atom, are:

```
       N       E                     dE             d eps       ncg     rms          rms(c)
DAV:  10    -0.136294809053E+03    0.48719E-06   -0.99298E-07 10072   0.132E-02
   1 F= -.13629481E+03 E0= -.13629232E+03  d E =-.498062E-02

the core state eigenenergies are
   1-  1s -61390.1104  2s -10429.0420  2p  -9198.0608  3s  -2358.6938  3p  -1986.3090
       3d  -1534.0994  4s   -464.9001  4p   -341.8522  4d   -179.3858  4f     -0.3051
       5s    -47.9385
   2-  1s -80955.0357  2s -14321.1030  2p -12387.9203  3s  -3394.9806  3p  -2832.6823
       3d  -2233.9354  4s   -743.3980  4p   -557.9664  4d   -335.0741  4f    -87.3118
   3-  1s -80955.0357  2s -14321.1030  2p -12387.9203  3s  -3394.9806  3p  -2832.6823
       3d  -2233.9354  4s   -743.3980  4p   -557.9664  4d   -335.0741  4f    -87.3118
```

The ground state in LAK, on a 10×10×7 mesh, where the Fermi level is at 6.0860 eV. Its core levels, by atom, are:

```
       N       E                     dE             d eps       ncg     rms          rms(c)
DAV:  13     0.167140660022E+03    0.27127E-06   -0.15339E-07  7512   0.922E-03
   1 F= 0.16714066E+03 E0= 0.16714263E+03  d E =-.393625E-02

the core state eigenenergies are
   1-  1s -61421.4920  2s -10447.8414  2p  -9218.5522  3s  -2366.6542  3p  -1994.6948
       3d  -1543.7370  4s   -468.6796  4p   -345.5971  4d   -183.0134  4f     -2.6362
       5s    -48.6151
   2-  1s -80988.8157  2s -14342.3521  2p -12411.2518  3s  -3404.3361  3p  -2842.5848
       3d  -2245.1617  4s   -747.7000  4p   -562.2111  4d   -339.3630  4f    -90.9553
   3-  1s -80988.8157  2s -14342.3521  2p -12411.2518  3s  -3404.3361  3p  -2842.5848
       3d  -2245.1617  4s   -747.7000  4p   -562.2111  4d   -339.3630  4f    -90.9553
```

A level's depth is the Fermi level less its own energy:

| Site | Shell | Depth in r²SCAN (eV) | Depth in LAK (eV) |
| --- | --- | --- | --- |
| Yb1 | 3d | 1539.764 | 1549.823 |
| Au1 | 4f | 92.976 | 97.041 |

Its holes are made in a supercell of 27 atoms, in which a hole's images lie at least 9.0 Å away. It has no gap, so the electron stays in the cell, at the Fermi level.

A hole in Yb1's 3d shell, on a 5×5×4 mesh. The settings with the hole are below, and then the last cycles without it and with it.

```
ENCUT = 450
LREAL = Auto
NBANDS = 148
ISMEAR = 0
SIGMA = 0.1
METAGGA = R2SCAN
ICORELEVEL = 2
CLNT = 1
CLN = 3
CLL = 2
CLZ = 1
NELECT = 271.0

       N       E                     dE             d eps       ncg     rms          rms(c)
DAV:   8    -0.123749520128E+04    0.33416E-04   -0.41752E-04  9304   0.549E-02    0.246E-02
DAV:   9    -0.123749522130E+04   -0.20018E-04   -0.29095E-05  5160   0.174E-02
   1 F= -.12374952E+04 E0= -.12374694E+04  d E =-.517178E-01
the core state eigenenergies are
   1-  1s -61389.7299  2s -10428.6616  2p  -9197.6805  3s  -2358.3136  3p  -1985.9289
       3d  -1533.7192  4s   -464.5203  4p   -341.4725  4d   -179.0062  4f      0.0740
       5s    -47.5597

       N       E                     dE             d eps       ncg     rms          rms(c)
DAV:   8    -0.120288899111E+04   -0.61154E-04   -0.28912E-03 10392   0.196E-01    0.174E-01
DAV:   9    -0.120288898761E+04    0.34967E-05   -0.25611E-04 10484   0.595E-02
   1 F= -.12028890E+04 E0= -.12028635E+04  d E =-.509383E-01
```

VASP's list of core levels for the supercell without the hole has it at -1533.7192 eV, and that run has its Fermi level at 5.9976 eV. So the hole adds (-1202.864) − (-1237.469) + (-1533.719) − (5.998) = -1505.111 eV to the level's depth.

A hole in Au1's 4f shell, on a 5×5×4 mesh. The settings with the hole are below, and then the last cycles without it and with it.

```
ENCUT = 450
LREAL = Auto
NBANDS = 152
ISMEAR = 0
SIGMA = 0.1
NELECT = 279.0
METAGGA = R2SCAN
ICORELEVEL = 2
CLNT = 2
CLN = 4
CLL = 3
CLZ = 1

       N       E                     dE             d eps       ncg     rms          rms(c)
DAV:   8    -0.123688125852E+04   -0.17929E-04   -0.45578E-04 14576   0.121E-01    0.266E-02
DAV:   9    -0.123688127432E+04   -0.15798E-04   -0.28003E-05  6248   0.835E-02
   1 F= -.12368813E+04 E0= -.12368554E+04  d E =-.516692E-01
the core state eigenenergies are
  10-  1s -80954.7149  2s -14320.7825  2p -12387.5999  3s  -3394.6569  3p  -2832.3586
       3d  -2233.6123  4s   -743.0692  4p   -557.6371  4d   -334.7443  4f    -86.9808

       N       E                     dE             d eps       ncg     rms          rms(c)
DAV:  10    -0.160149161610E+04    0.13069E-04   -0.34060E-04 13688   0.725E-02    0.143E-01
DAV:  11    -0.160149163367E+04   -0.17575E-04   -0.53883E-05  6408   0.420E-02
   1 F= -.16014916E+04 E0= -.16014661E+04  d E =-.511114E-01
```

VASP's list of core levels for the supercell without the hole has it at -86.9808 eV, and that run has its Fermi level at 5.9776 eV. So the hole adds (-1601.466) − (-1236.855) + (-86.981) − (5.978) = -457.569 eV to the level's depth.

| Site | Depth (eV) | Hole taken from | What it adds (eV) | Sum (eV) |
| --- | --- | --- | --- | --- |
| Yb1 | 1539.764 | Yb1 | -1505.111 | 34.653 |
| Au1 | 92.976 | Au1 | -457.569 | -364.593 |

## RbAu, a competing phase

Within 0.02 Å its space group is P63/mmc, and its cell of 4 atoms has these vectors in Å, which fix x, y and z: a₁ = (0.0000, 0.0000, 5.3644); a₂ = (5.5575, 0.0000, 0.0000); a₃ = (-2.7788, 4.8129, 0.0000). Each atom's number in VASP's tables for this cell (a supercell has its own), its site and its fractional coordinates are:

```
  1 Rb1   0.25000 0.33333 0.66667
  2 Rb1   0.75000 0.66667 0.33333
  3 Au1   0.00000 0.00000 0.00000
  4 Au1   0.50000 0.00000 0.00000
```

| Site | Atoms in the cell | Neighbours (within 1.2 times either atom's nearest, as they are or scaled by covalent radii, with no atom but hydrogen between; a cation among anions lists only those) |
| --- | --- | --- |
| Rb1 | 2 | 6 Au at 3.48 Å |
| Au1 | 2 | 2 Au at 2.68 Å; 6 Rb at 3.48 Å |

The ground state in r²SCAN, on a 6×7×7 mesh, where the Fermi level is at 3.2701 eV. Its core levels, by atom, are:

```
       N       E                     dE             d eps       ncg     rms          rms(c)
DAV:  16    -0.133369053536E+03    0.28303E-06   -0.24998E-06  2304   0.975E-03
   1 F= -.13336905E+03 E0= -.13336323E+03  d E =-.116516E-01

the core state eigenenergies are
   1-  1s -15107.7188  2s  -2029.7902  2p  -1803.4789  3s   -303.6672  3p   -229.8024
       3d   -107.2230
   2-  1s -15107.7188  2s  -2029.7902  2p  -1803.4789  3s   -303.6672  3p   -229.8024
       3d   -107.2230
   3-  1s -80957.1601  2s -14323.2239  2p -12390.0415  3s  -3397.0978  3p  -2834.7995
       3d  -2236.0529  4s   -745.5109  4p   -560.0788  4d   -337.1860  4f    -89.4228
   4-  1s -80957.1601  2s -14323.2239  2p -12390.0415  3s  -3397.0978  3p  -2834.7995
       3d  -2236.0529  4s   -745.5109  4p   -560.0788  4d   -337.1860  4f    -89.4228
```

The ground state in LAK, on a 6×7×7 mesh, where the Fermi level is at 3.5350 eV. Its core levels, by atom, are:

```
       N       E                     dE             d eps       ncg     rms          rms(c)
DAV:  33     0.145954476964E+03   -0.15191E-06   -0.29822E-06  2728   0.874E-03
   1 F= 0.14595448E+03 E0= 0.14596057E+03  d E =-.121774E-01

the core state eigenenergies are
   1-  1s -15123.4999  2s  -2037.9587  2p  -1812.5308  3s   -307.4375  3p   -233.3340
       3d   -110.1957
   2-  1s -15123.4999  2s  -2037.9587  2p  -1812.5308  3s   -307.4375  3p   -233.3340
       3d   -110.1957
   3-  1s -80991.1074  2s -14344.6402  2p -12413.5405  3s  -3406.6157  3p  -2844.8643
       3d  -2247.4423  4s   -749.9672  4p   -564.4770  4d   -341.6278  4f    -93.2178
   4-  1s -80991.1074  2s -14344.6402  2p -12413.5405  3s  -3406.6157  3p  -2844.8643
       3d  -2247.4423  4s   -749.9672  4p   -564.4770  4d   -341.6278  4f    -93.2178
```

A level's depth is the Fermi level less its own energy:

| Site | Shell | Depth in r²SCAN (eV) | Depth in LAK (eV) |
| --- | --- | --- | --- |
| Rb1 | 3d | 110.493 | 113.731 |
| Au1 | 4f | 92.693 | 96.753 |

Its holes are made in a supercell of 32 atoms, in which a hole's images lie at least 11.1 Å away. It has no gap, so the electron stays in the cell, at the Fermi level.

A hole in Rb1's 3d shell, on a 4×4×3 mesh. The settings with the hole are below, and then the last cycles without it and with it.

```
ENCUT = 450
LREAL = Auto
NBANDS = 160
ISMEAR = 0
SIGMA = 0.1
NELECT = 291.0
METAGGA = R2SCAN
ICORELEVEL = 2
CLNT = 1
CLN = 3
CLL = 2
CLZ = 1

       N       E                     dE             d eps       ncg     rms          rms(c)
DAV:   7    -0.104427702680E+04    0.39941E-04   -0.42486E-04  6616   0.565E-02    0.139E-01
DAV:   8    -0.104427703912E+04   -0.12319E-04   -0.13933E-04  4792   0.294E-02
   1 F= -.10442770E+04 E0= -.10442451E+04  d E =-.639685E-01
the core state eigenenergies are
   1-  1s -15109.4796  2s  -2031.5531  2p  -1805.2416  3s   -305.4329  3p   -231.5682
       3d   -108.9889

       N       E                     dE             d eps       ncg     rms          rms(c)
DAV:  19    -0.114490743594E+04   -0.75271E-04   -0.12177E-03  6136   0.117E-01    0.251E-01
DAV:  20    -0.114490741608E+04    0.19862E-04   -0.17765E-04  5688   0.355E-02
   1 F= -.11449074E+04 E0= -.11448754E+04  d E =-.640903E-01
```

VASP's list of core levels for the supercell without the hole has it at -108.9889 eV, and that run has its Fermi level at 1.5321 eV. So the hole adds (-1144.875) − (-1044.245) + (-108.989) − (1.532) = -211.151 eV to the level's depth.

A hole in Au1's 4f shell, on a 4×4×3 mesh. The settings with the hole are below, and then the last cycles without it and with it.

```
ENCUT = 450
LREAL = Auto
NBANDS = 163
ISMEAR = 0
SIGMA = 0.1
NELECT = 297.0
METAGGA = R2SCAN
ICORELEVEL = 2
CLNT = 2
CLN = 4
CLL = 3
CLZ = 1

       N       E                     dE             d eps       ncg     rms          rms(c)
DAV:   5    -0.104126021861E+04    0.39256E-03   -0.31312E-03 11796   0.184E-01    0.538E-02
DAV:   6    -0.104126024939E+04   -0.30773E-04   -0.17329E-04  9168   0.943E-02
   1 F= -.10412602E+04 E0= -.10412283E+04  d E =-.639696E-01
the core state eigenenergies are
  17-  1s -80959.1942  2s -14325.2565  2p -12392.0743  3s  -3399.1275  3p  -2836.8292
       3d  -2238.0830  4s   -747.5359  4p   -562.1033  4d   -339.2100  4f    -91.4456

       N       E                     dE             d eps       ncg     rms          rms(c)
DAV:  10    -0.140589495316E+04   -0.21682E-03   -0.12816E-03 13408   0.127E-01    0.136E-01
DAV:  11    -0.140589493608E+04    0.17073E-04   -0.23450E-04  7752   0.631E-02
   1 F= -.14058949E+04 E0= -.14058647E+04  d E =-.603774E-01
```

VASP's list of core levels for the supercell without the hole has it at -91.4456 eV, and that run has its Fermi level at 1.3923 eV. So the hole adds (-1405.865) − (-1041.228) + (-91.446) − (1.392) = -457.474 eV to the level's depth.

| Site | Depth (eV) | Hole taken from | What it adds (eV) | Sum (eV) |
| --- | --- | --- | --- | --- |
| Rb1 | 110.493 | Rb1 | -211.151 | -100.658 |
| Au1 | 92.693 | Au1 | -457.474 | -364.781 |

## Shifts

The mean of Yb's sums in YbAu2, weighted by atoms, is 34.653 eV. So Yb1's line lies at 35.451 − (34.653) = +0.80 eV from it. The column without the hole is the same difference of the depths alone, and the error bar is how much that changes in LAK.

| Element | Reference | Mean of its sums (eV) |
| --- | --- | --- |
| Yb | YbAu2 | 34.653 |
| Au | YbAu2 | -364.593 |

| Line | Phase | Site | Atoms | Reference | Shift (eV) | That shell's level, without the hole (eV) | Own hole |
| --- | --- | --- | --- | --- | --- | --- | --- |
| Yb 3d | S27 | Yb1 | 1 | YbAu2 | +0.80 ± 0.03 | +0.62 | no |
| Yb 3d | S27 | Yb2 | 1 | YbAu2 | +0.82 ± 0.03 | +0.65 | no |
| Yb 3d | S27 | Yb3 | 1 | YbAu2 | +0.82 ± 0.04 | +0.65 | no |
| Yb 3d | S27 | Yb4 | 1 | YbAu2 | +0.82 ± 0.03 | +0.64 | no |
| Yb 3d | S27 | Yb5 | 1 | YbAu2 | +0.81 ± 0.02 | +0.64 | yes |
| Yb 3d | S27 | Yb6 | 1 | YbAu2 | +0.79 ± 0.02 | +0.61 | no |
| Yb 3d | S27 | Yb7 | 1 | YbAu2 | +0.78 ± <0.01 | +0.60 | no |
| Yb 3d | S27 | Yb8 | 1 | YbAu2 | +0.78 ± <0.01 | +0.60 | no |
| Au 4f | S27 | Au1 | 1 | YbAu2 | +0.01 ± 0.06 | +0.05 | no |
| Au 4f | S27 | Au2 | 1 | YbAu2 | +0.01 ± 0.06 | +0.05 | no |
| Au 4f | S27 | Au3 | 1 | YbAu2 | -0.25 ± 0.06 | -0.21 | no |
| Au 4f | S27 | Au4 | 1 | YbAu2 | -0.25 ± 0.06 | -0.21 | no |
| Au 4f | S27 | Au5 | 1 | YbAu2 | -0.13 ± 0.07 | -0.09 | no |
| Au 4f | S27 | Au6 | 1 | YbAu2 | -0.13 ± 0.07 | -0.09 | no |
| Au 4f | S27 | Au7 | 1 | YbAu2 | +0.02 ± 0.08 | +0.06 | yes |
| Au 4f | S27 | Au8 | 1 | YbAu2 | +0.02 ± 0.08 | +0.06 | no |
| Au 4f | S27 | Au9 | 1 | YbAu2 | -0.14 ± 0.07 | -0.11 | no |
| Au 4f | S27 | Au10 | 1 | YbAu2 | -0.14 ± 0.07 | -0.11 | no |
| Au 4f | S27 | Au11 | 1 | YbAu2 | -0.16 ± 0.06 | -0.12 | no |
| Au 4f | S27 | Au12 | 1 | YbAu2 | -0.16 ± 0.06 | -0.12 | no |
| Au 4f | S27 | Au13 | 1 | YbAu2 | +0.00 ± 0.06 | +0.04 | no |
| Au 4f | S27 | Au14 | 1 | YbAu2 | +0.00 ± 0.06 | +0.04 | no |
| Au 4f | S27 | Au15 | 1 | YbAu2 | -0.14 ± 0.06 | -0.11 | no |
| Au 4f | S27 | Au16 | 1 | YbAu2 | -0.14 ± 0.06 | -0.11 | no |
| Au 4f | S27 | Au17 | 1 | YbAu2 | -0.26 ± 0.05 | -0.22 | no |
| Au 4f | S27 | Au18 | 1 | YbAu2 | -0.26 ± 0.05 | -0.22 | no |
| Au 4f | S27 | Au19 | 1 | YbAu2 | +0.00 ± 0.05 | +0.04 | no |
| Au 4f | S27 | Au20 | 1 | YbAu2 | +0.00 ± 0.05 | +0.04 | no |
| Au 4f | S27 | Au21 | 1 | YbAu2 | -0.27 ± 0.03 | -0.23 | no |
| Au 4f | S27 | Au22 | 1 | YbAu2 | -0.27 ± 0.03 | -0.23 | no |
| Au 4f | S27 | Au23 | 1 | YbAu2 | -0.26 ± 0.03 | -0.23 | no |
| Au 4f | S27 | Au24 | 1 | YbAu2 | -0.26 ± 0.03 | -0.23 | no |
| Au 4f | RbAu | Au1 | 2 | YbAu2 | -0.19 ± 0.01 | -0.28 | yes |

The spacing of two elements' lines needs no valence top, and no correction for images while both holes stay compact, so its change from a competing phase is the surer mark. Its error bar is how much the same change, taken from the depths alone, differs in LAK.

| Lines | Phase | Competing phase | Difference of the mean sums (eV) | The same in the competing phase (eV) | Change (eV) |
| --- | --- | --- | --- | --- | --- |
| Au 4f − Yb 3d | S27 | YbAu2 | -400.181 | -399.246 | -0.94 ± 0.04 |

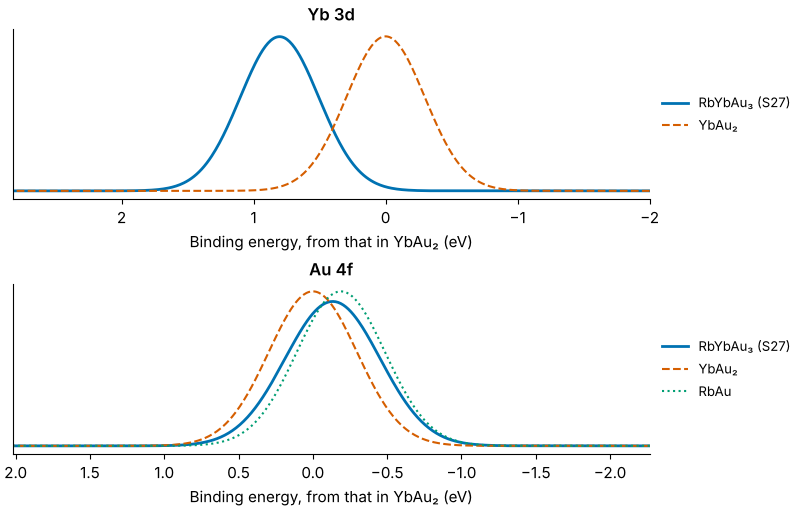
The core-level photoemission lines of RbYbAu3 (S27) and of its competing phases, with a core hole, in r²SCAN. Each crystal's energies are counted from its own valence top, or Fermi level if it has no gap, so unless both are metals, an offset between two crystals' lines includes the difference between those zeros. Each panel's zero is the mean line of the phase that its axis names. Lines are drawn 0.7 eV wide, without spin–orbit partners or satellites.

## Wall times

Each is the whole time from the start to the converged result. Like runs can differ several times over from one machine to another.

```
VASP, r²SCAN, core levels, RbYbAu3 (S27), 40 atoms, 500 eV, 8×8×1 k-points: 139.0 min on 60 virtual CPU cores (AMD EPYC)
VASP, LAK, core levels, RbYbAu3 (S27), 40 atoms, 500 eV, 8×8×1 k-points: 150.3 min on 60 virtual CPU cores (AMD EPYC)
VASP, r²SCAN, ground state and a hole in Rb4's 3d, RbYbAu3 (S27), 120 atoms, 450 eV, 5×5×1 k-points: 316.5 min on 60 virtual CPU cores (AMD EPYC)
VASP, r²SCAN, ground state and a hole in Rb8's 3d, RbYbAu3 (S27), 120 atoms, 450 eV, 5×5×1 k-points: 283.8 min on 60 virtual CPU cores (AMD EPYC)
VASP, r²SCAN, ground state and a hole in Yb5's 3d, RbYbAu3 (S27), 120 atoms, 450 eV, 5×5×1 k-points: 317.2 min on 60 virtual CPU cores (AMD EPYC)
VASP, r²SCAN, ground state and a hole in Au7's 4f, RbYbAu3 (S27), 120 atoms, 450 eV, 5×5×1 k-points: 420.2 min on 60 virtual CPU cores (AMD EPYC)
VASP, r²SCAN, core levels, YbAu2, 3 atoms, 500 eV, 10×10×7 k-points: 0.92 min on 16 virtual CPU cores (AMD EPYC)
VASP, LAK, core levels, YbAu2, 3 atoms, 500 eV, 10×10×7 k-points: 1.1 min on 16 virtual CPU cores (Intel(R) Xeon(R) Processor @ 2.80GHz)
VASP, r²SCAN, ground state and a hole in Yb1's 3d, YbAu2, 27 atoms, 450 eV, 5×5×4 k-points: 17.2 min on 16 virtual CPU cores (Intel(R) Xeon(R) Processor)
VASP, r²SCAN, ground state and a hole in Au1's 4f, YbAu2, 27 atoms, 450 eV, 5×5×4 k-points: 16.1 min on 16 virtual CPU cores (AMD EPYC)
VASP, r²SCAN, core levels, RbAu, 4 atoms, 500 eV, 6×7×7 k-points: 0.92 min on 16 virtual CPU cores (AMD EPYC)
VASP, LAK, core levels, RbAu, 4 atoms, 500 eV, 6×7×7 k-points: 1.4 min on 16 virtual CPU cores (AMD EPYC)
VASP, r²SCAN, ground state and a hole in Rb1's 3d, RbAu, 32 atoms, 450 eV, 4×4×3 k-points: 28.9 min on 16 virtual CPU cores (AMD EPYC)
VASP, r²SCAN, ground state and a hole in Au1's 4f, RbAu, 32 atoms, 450 eV, 4×4×3 k-points: 16.9 min on 16 virtual CPU cores (AMD EPYC)
```
